# Thermal expansion and heat capacity: La2GaCu10Si5Sb6, polymorph F1

La2GaCu10Si5Sb6 is treated as an alloy, with no charges.

The phonons here are calculated in the learned interatomic potential that was used for the structure search.

A harmonic crystal doesn't expand. A real one does because its frequencies change with strain, so that straining it can lower the phonons' free energy at the cost of some elastic energy. Two routes are taken. The first expands to first order about the static structure, which gives every direction. The second finds the least of the free energy over several volumes, which also gives the bulk modulus against temperature, but it keeps the static shape of the cell at each volume. Neither includes the change of frequency that the phonons' own amplitudes bring.

Polymorph F1's values are those of ordering F1-1 (Cm, 24 atoms) alone. It stands for 100% of the weight at 300 K, which is its own and that of any other orderings that weren't calculated and are assigned to it. It is periodic, so disorder among the sites isn't included.

## Polymorph F1

The ordering (Cm, 24 atoms) was taken from DFT and relaxed again in the learned potential, since phonons need a structure at rest in the forces that are used. Its volume went from 18.189 to 18.032 Å³ per atom, a change of −0.9%, and the furthest that an atom moved within the cell was 0.064 Å. The conventional cell is then a = 11.528, b = 4.124 and c = 18.272 Å, with α = 90.0°, β = 94.8° and γ = 90.0°.

The force constants come from moving each of the 24 atoms of the primitive cell by ±0.02 Å along three axes, in a supercell of 2280 atoms whose shortest repeat is 36.1 Å. On a mesh of 16×12×4 wave vectors, which avoids Γ, the frequencies reach 12.00 THz and average 4.79 THz. The lowest is 0.26 THz, so none is imaginary.

The mesh's modes are spread as follows, per atom of the crystal. Each mode is divided among the elements by their shares of its kinetic energy.

| Frequency (THz) | All | Si | Cu | Ga | Sb | La |
| --- | --- | --- | --- | --- | --- | --- |
| 0.00 to 0.40 | 0.0009 | 0.0001 | 0.0003 | 0.0000 | 0.0003 | 0.0001 |
| 0.40 to 0.80 | 0.0054 | 0.0004 | 0.0018 | 0.0002 | 0.0022 | 0.0009 |
| 0.80 to 1.20 | 0.0219 | 0.0010 | 0.0066 | 0.0011 | 0.0097 | 0.0035 |
| 1.20 to 1.60 | 0.0878 | 0.0023 | 0.0212 | 0.0080 | 0.0429 | 0.0133 |
| 1.60 to 2.00 | 0.1587 | 0.0045 | 0.0500 | 0.0063 | 0.0845 | 0.0135 |
| 2.00 to 2.40 | 0.2033 | 0.0051 | 0.0563 | 0.0062 | 0.1121 | 0.0236 |
| 2.40 to 2.80 | 0.2097 | 0.0078 | 0.0698 | 0.0074 | 0.0987 | 0.0260 |
| 2.80 to 3.20 | 0.2191 | 0.0099 | 0.0931 | 0.0054 | 0.0740 | 0.0367 |
| 3.20 to 3.60 | 0.2364 | 0.0090 | 0.1154 | 0.0074 | 0.0481 | 0.0565 |
| 3.60 to 4.00 | 0.2325 | 0.0093 | 0.1372 | 0.0069 | 0.0422 | 0.0370 |
| 4.00 to 4.40 | 0.2184 | 0.0130 | 0.1352 | 0.0109 | 0.0412 | 0.0181 |
| 4.40 to 4.80 | 0.1826 | 0.0189 | 0.1035 | 0.0126 | 0.0370 | 0.0106 |
| 4.80 to 5.20 | 0.2300 | 0.0369 | 0.1182 | 0.0180 | 0.0512 | 0.0057 |
| 5.20 to 5.60 | 0.1234 | 0.0190 | 0.0728 | 0.0029 | 0.0273 | 0.0013 |
| 5.60 to 6.00 | 0.1272 | 0.0132 | 0.0838 | 0.0018 | 0.0270 | 0.0013 |
| 6.00 to 6.40 | 0.1188 | 0.0122 | 0.0670 | 0.0018 | 0.0368 | 0.0011 |
| 6.40 to 6.80 | 0.0747 | 0.0288 | 0.0328 | 0.0037 | 0.0094 | 0.0001 |
| 6.80 to 7.20 | 0.0903 | 0.0319 | 0.0309 | 0.0241 | 0.0032 | 0.0002 |
| 7.20 to 7.60 | 0.0225 | 0.0156 | 0.0067 | 0.0000 | 0.0001 | 0.0000 |
| 7.60 to 8.00 | 0.0369 | 0.0298 | 0.0070 | 0.0001 | 0.0001 | 0.0000 |
| 8.00 to 8.40 | 0.0244 | 0.0186 | 0.0057 | 0.0000 | 0.0000 | 0.0000 |
| 8.40 to 8.80 | 0.0425 | 0.0361 | 0.0062 | 0.0000 | 0.0001 | 0.0001 |
| 8.80 to 9.20 | 0.0521 | 0.0471 | 0.0048 | 0.0000 | 0.0001 | 0.0002 |
| 9.20 to 9.60 | 0.0352 | 0.0324 | 0.0027 | 0.0000 | 0.0000 | 0.0000 |
| 9.60 to 10.00 | 0.0614 | 0.0525 | 0.0075 | 0.0000 | 0.0013 | 0.0001 |
| 10.00 to 10.40 | 0.0588 | 0.0535 | 0.0053 | 0.0000 | 0.0000 | 0.0000 |
| 10.40 to 10.80 | 0.0417 | 0.0340 | 0.0070 | 0.0000 | 0.0004 | 0.0001 |
| 11.20 to 11.60 | 0.0152 | 0.0150 | 0.0002 | 0.0000 | 0.0000 | 0.0000 |
| 11.60 to 12.00 | 0.0681 | 0.0670 | 0.0011 | 0.0000 | 0.0000 | 0.0000 |

### Heat capacity and entropy

With x = hν/kT, a mode adds k·x²eˣ/(eˣ − 1)² to the heat capacity, k[x/(eˣ − 1) − ln(1 − e⁻ˣ)] to the entropy, and hν/2 + kT ln(1 − e⁻ˣ) to the free energy. These are averaged over the mesh, and given per atom. The mean square frequency is 29.51 THz², which corresponds to a Debye temperature of (h/k)·√(5⟨ν²⟩/3) = 337 K.

| T (K) | Free energy (meV) | Energy (meV) | Entropy (k) | Cv (k) | Cv (J/(g K)) |
| --- | --- | --- | --- | --- | --- |
| 0 | 29.74 | 29.74 | 0.0000 | 0.0000 | 0.0000 |
| 30 | 29.64 | 30.05 | 0.1590 | 0.4210 | 0.0453 |
| 40 | 29.43 | 30.54 | 0.3215 | 0.7239 | 0.0779 |
| 50 | 29.08 | 31.29 | 0.5148 | 1.0151 | 0.1093 |
| 75 | 27.40 | 34.15 | 1.0438 | 1.5971 | 0.1719 |
| 100 | 24.59 | 38.04 | 1.5605 | 1.9870 | 0.2139 |
| 125 | 20.71 | 42.62 | 2.0337 | 2.2474 | 0.2419 |
| 150 | 15.86 | 47.66 | 2.4602 | 2.4253 | 0.2610 |
| 200 | 3.63 | 58.62 | 3.1907 | 2.6400 | 0.2841 |
| 250 | −11.45 | 70.27 | 3.7935 | 2.7564 | 0.2967 |
| 300 | −28.92 | 82.31 | 4.3027 | 2.8254 | 0.3041 |
| 350 | −48.43 | 94.58 | 4.7417 | 2.8691 | 0.3088 |
| 400 | −69.71 | 107.01 | 5.1269 | 2.8985 | 0.3120 |
| 450 | −92.55 | 119.55 | 5.4695 | 2.9190 | 0.3142 |
| 500 | −116.79 | 132.16 | 5.7779 | 2.9340 | 0.3158 |
| 600 | −168.96 | 157.54 | 6.3147 | 2.9538 | 0.3179 |
| 700 | −225.39 | 183.05 | 6.7710 | 2.9658 | 0.3192 |
| 800 | −285.49 | 208.64 | 7.1676 | 2.9738 | 0.3201 |
| 900 | −348.79 | 234.29 | 7.5182 | 2.9792 | 0.3207 |
| 1000 | −414.95 | 259.98 | 7.8323 | 2.9831 | 0.3211 |

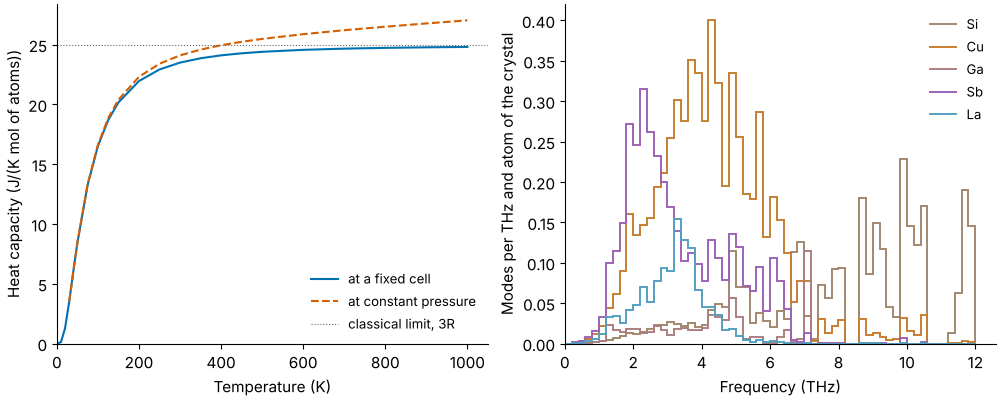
The lattice's heat capacity in F1 (left), and the density of the phonons from which it comes, divided among the elements by their shares of each mode's kinetic energy (right).

### Stiffness

The cell was strained by ±0.6% in each of the six Voigt directions, with shears as engineering strains, and its atoms were relaxed each time. x, y and z are the Cartesian axes in which the conventional cell's unit vectors are a = (−1.000, 0.000, 0.001), b = (0.000, 1.000, 0.000), c = (0.082, 0.000, −0.997). Stresses are in GPa, and positive in tension.

| Strain | xx | yy | zz | yz | xz | xy | Energy (meV/atom) | Largest shift (Å) |
| --- | --- | --- | --- | --- | --- | --- | --- | --- |
| +xx | 0.841 | 0.412 | 0.361 | 0.000 | 0.027 | 0.000 | 0.286 | 0.014 |
| −xx | −0.879 | −0.435 | −0.384 | 0.000 | −0.030 | 0.000 | 0.296 | 0.014 |
| +yy | 0.417 | 0.941 | 0.347 | 0.000 | −0.003 | 0.000 | 0.321 | 0.009 |
| −yy | −0.432 | −0.988 | −0.369 | 0.000 | −0.001 | 0.000 | 0.332 | 0.009 |
| +zz | 0.367 | 0.349 | 0.840 | 0.000 | −0.031 | 0.000 | 0.286 | 0.010 |
| −zz | −0.380 | −0.367 | −0.886 | 0.000 | 0.028 | 0.000 | 0.298 | 0.010 |
| +yz | −0.001 | −0.010 | −0.007 | 0.264 | −0.003 | 0.003 | 0.090 | 0.011 |
| −yz | −0.001 | −0.010 | −0.007 | −0.265 | −0.003 | −0.003 | 0.089 | 0.011 |
| +xz | 0.025 | −0.003 | −0.035 | 0.000 | 0.224 | 0.000 | 0.075 | 0.010 |
| −xz | −0.032 | 0.000 | 0.024 | 0.000 | −0.228 | 0.000 | 0.078 | 0.009 |
| +xy | −0.001 | −0.008 | −0.003 | 0.003 | −0.001 | 0.317 | 0.108 | 0.011 |
| −xy | −0.001 | −0.008 | −0.003 | −0.003 | −0.001 | −0.317 | 0.107 | 0.011 |

Each column of the stiffness is the difference between two such stresses over 0.012. So C₁₁ = (0.841 − (−0.879))/0.012 = 143.4 GPa. Making the matrix symmetric and giving it the relaxed structure's symmetry changes no entry by more than 0.1 GPa.

| C (GPa) | xx | yy | zz | yz | xz | xy |
| --- | --- | --- | --- | --- | --- | --- |
| xx | 143.4 | 70.7 | 62.1 | 0.0 | 4.7 | 0.0 |
| yy | 70.7 | 160.7 | 59.7 | 0.0 | −0.2 | 0.0 |
| zz | 62.1 | 59.7 | 143.8 | 0.0 | −4.9 | 0.0 |
| yz | 0.0 | 0.0 | 0.0 | 44.1 | 0.0 | 0.5 |
| xz | 4.7 | −0.2 | −4.9 | 0.0 | 37.7 | 0.0 |
| xy | 0.0 | 0.0 | 0.0 | 0.5 | 0.0 | 52.8 |

Its least eigenvalue is 36.6 GPa, so it resists every strain. Its inverse is the compliance S, and one over the sum of S's upper left nine entries is the static bulk modulus under even pressure, 92.1 GPa.

### Grüneisen parameters

The force constants were calculated again in each of the twelve strained cells. A mode with eigenvector e and angular frequency ω then has γᵢ = −⟨e|∂D/∂εᵢ|e⟩/(2ω²) = −∂ln ω/∂εᵢ, where D is the dynamical matrix, and its volume parameter is the mean of γ along x, y and z. The optical modes at Γ are these. Each tensor is given the relaxed structure's symmetry, since a supercell can have less. Modes within 0.005 THz share their mean.

| Mode | THz | Mostly | γ xx | γ yy | γ zz | γ volume |
| --- | --- | --- | --- | --- | --- | --- |
| 4 | 1.13 | Cu 37% | 1.83 | 0.88 | 3.55 | 2.09 |
| 5 | 1.23 | Sb 48% | 0.08 | 7.86 | 1.46 | 3.13 |
| 6 | 1.27 | Sb 51% | 1.11 | 2.39 | 2.50 | 2.00 |
| 7 | 1.27 | Sb 43% | 1.11 | 2.39 | 2.50 | 2.00 |
| 8 | 1.57 | Sb 46% | −2.31 | 5.25 | 2.11 | 1.68 |
| 9 | 1.76 | Cu 55% | −2.12 | 7.08 | 2.92 | 2.62 |
| 10 | 1.78 | Sb 58% | −0.60 | 2.57 | 3.74 | 1.90 |
| 11 | 1.98 | Sb 58% | −0.18 | 5.22 | 0.23 | 1.76 |
| 12 | 2.04 | Sb 55% | 1.46 | 1.98 | 3.12 | 2.19 |
| 13 | 2.11 | Sb 47% | 1.49 | 1.65 | 4.04 | 2.39 |
| 14 | 2.23 | Sb 57% | 1.27 | 1.34 | 3.78 | 2.13 |
| 15 | 2.26 | Sb 55% | 2.35 | 1.29 | 0.83 | 1.49 |
| 16 | 2.27 | Sb 58% | −0.15 | 4.96 | 1.25 | 2.02 |
| 17 | 2.35 | Sb 35% | 1.87 | 1.37 | 3.16 | 2.13 |
| 18 | 2.43 | Sb 64% | 0.39 | 4.76 | 1.74 | 2.30 |
| 19 | 2.62 | Sb 37% | 2.31 | 1.88 | 2.29 | 2.16 |
| 20 | 2.63 | Cu 77% | 1.09 | 6.29 | 0.43 | 2.60 |
| 21 | 2.83 | Sb 31% | 2.27 | 1.49 | 2.33 | 2.03 |
| 22 | 3.03 | Sb 44% | 1.73 | 1.08 | 1.17 | 1.33 |
| 23 | 3.11 | Cu 46% | 2.01 | 1.72 | 2.13 | 1.95 |
| 24 | 3.25 | Cu 54% | 1.58 | 1.48 | 2.31 | 1.79 |
| 25 | 3.33 | Cu 51% | 1.79 | 0.85 | 2.50 | 1.71 |
| 26 | 3.37 | La 73% | 1.23 | 2.91 | 1.90 | 2.01 |
| 27 | 3.50 | La 38% | 1.81 | 2.00 | 2.54 | 2.12 |
| 28 | 3.61 | Cu 76% | 1.64 | 2.75 | 2.12 | 2.17 |
| 29 | 3.64 | La 61% | 2.04 | 2.68 | 1.89 | 2.20 |
| 30 | 3.67 | Cu 43% | 1.68 | 1.94 | 2.21 | 1.94 |
| 31 | 3.73 | Cu 51% | 1.34 | 1.92 | 2.53 | 1.93 |
| 32 | 3.76 | Cu 70% | 1.06 | 2.80 | 2.60 | 2.15 |
| 33 | 3.76 | Cu 56% | 1.06 | 2.80 | 2.60 | 2.15 |
| 34 | 3.94 | Cu 64% | 1.64 | 2.31 | 2.57 | 2.17 |
| 35 | 4.10 | Cu 49% | 2.30 | 1.88 | 2.55 | 2.24 |
| 36 | 4.20 | Cu 76% | 1.61 | 1.33 | 2.67 | 1.87 |
| 37 | 4.26 | Cu 61% | 2.81 | 1.69 | 1.60 | 2.04 |
| 38 | 4.33 | Cu 58% | 0.72 | 3.23 | 1.53 | 1.83 |
| 39 | 4.44 | Cu 61% | 2.20 | 1.50 | 2.15 | 1.95 |
| 40 | 4.46 | Cu 51% | 0.81 | 3.17 | 1.50 | 1.83 |
| 41 | 4.56 | Cu 70% | 2.01 | 2.23 | 2.20 | 2.15 |
| 42 | 4.70 | Cu 48% | 2.00 | 2.20 | 2.70 | 2.30 |
| 43 | 4.83 | Cu 66% | 3.01 | 2.28 | 2.34 | 2.54 |
| 44 | 4.86 | Si 41% | 1.92 | 1.08 | 2.02 | 1.67 |
| 45 | 4.87 | Cu 54% | 1.28 | 3.65 | 1.18 | 2.04 |
| 46 | 4.95 | Cu 59% | 2.72 | 0.12 | 2.76 | 1.87 |
| 47 | 4.97 | Cu 59% | 2.30 | 1.74 | 2.93 | 2.32 |
| 48 | 5.15 | Cu 56% | 2.35 | 1.81 | 1.62 | 1.93 |
| 49 | 5.19 | Cu 46% | 1.94 | 1.36 | 2.36 | 1.89 |
| 50 | 5.21 | Cu 79% | 2.77 | 2.34 | 2.18 | 2.43 |
| 51 | 5.43 | Cu 80% | 2.43 | 2.11 | 2.90 | 2.48 |
| 52 | 5.48 | Cu 58% | 1.35 | 3.39 | 1.13 | 1.96 |
| 53 | 5.67 | Cu 66% | 1.88 | 1.75 | 2.46 | 2.03 |
| 54 | 5.77 | Cu 73% | 0.77 | 3.97 | 0.93 | 1.89 |
| 55 | 5.88 | Cu 57% | 2.89 | 1.08 | 2.25 | 2.08 |
| 56 | 6.08 | Cu 55% | 2.91 | 1.86 | 1.56 | 2.11 |
| 57 | 6.16 | Cu 55% | 1.76 | 2.05 | 1.41 | 1.74 |
| 58 | 6.58 | Cu 54% | 2.29 | 0.81 | 2.05 | 1.72 |
| 59 | 6.77 | Si 70% | 1.50 | 0.19 | 2.61 | 1.43 |
| 60 | 6.88 | Si 60% | 1.23 | 4.66 | 0.91 | 2.27 |
| 61 | 7.00 | Ga 60% | 0.94 | 1.07 | 2.41 | 1.47 |
| 62 | 7.57 | Si 88% | 1.31 | 1.37 | 1.40 | 1.36 |
| 63 | 7.63 | Si 53% | 1.23 | 3.94 | 0.80 | 1.99 |
| 64 | 8.67 | Si 75% | 1.12 | 2.20 | 0.31 | 1.21 |
| 65 | 8.75 | Si 93% | 0.56 | 0.85 | 2.46 | 1.29 |
| 66 | 9.29 | Si 93% | 0.78 | 1.18 | 2.09 | 1.35 |
| 67 | 9.76 | Si 80% | 1.04 | 4.12 | 0.87 | 2.01 |
| 68 | 9.89 | Si 87% | 0.92 | 4.18 | 1.00 | 2.03 |
| 69 | 9.94 | Si 85% | 1.61 | 1.49 | 1.64 | 1.58 |
| 70 | 10.54 | Si 82% | 1.27 | 1.02 | 2.60 | 1.63 |
| 71 | 11.68 | Si 100% | 2.90 | 0.76 | 0.74 | 1.47 |
| 72 | 12.00 | Si 99% | 2.83 | 1.24 | 0.79 | 1.62 |

Over the whole mesh, with the branches numbered by frequency at each wave vector:

| Branch | Range (THz) | Mean γ | Its standard deviation | Heat capacity at 300 K (k) | Mostly |
| --- | --- | --- | --- | --- | --- |
| 1 | 0.26 to 1.50 | 2.12 | 0.45 | 0.997 | Sb 48% |
| 2 | 0.28 to 1.88 | 1.60 | 0.32 | 0.995 | Sb 49% |
| 3 | 0.51 to 1.90 | 1.51 | 0.33 | 0.995 | Sb 51% |
| 4 | 0.85 to 2.02 | 1.60 | 0.29 | 0.994 | Sb 53% |
| 5 | 0.98 to 2.09 | 1.74 | 0.35 | 0.993 | Sb 54% |
| 6 | 1.30 to 2.23 | 1.76 | 0.29 | 0.992 | Sb 53% |
| 7 | 1.38 to 2.26 | 1.79 | 0.30 | 0.991 | Sb 55% |
| 8 | 1.58 to 2.38 | 1.82 | 0.31 | 0.991 | Sb 53% |
| 9 | 1.68 to 2.42 | 1.72 | 0.32 | 0.990 | Sb 56% |
| 10 | 1.77 to 2.52 | 1.62 | 0.23 | 0.989 | Sb 54% |
| 11 | 1.82 to 2.56 | 1.71 | 0.18 | 0.988 | Sb 56% |
| 12 | 1.91 to 2.61 | 1.74 | 0.15 | 0.988 | Sb 55% |
| 13 | 1.99 to 2.67 | 1.78 | 0.17 | 0.987 | Sb 53% |
| 14 | 2.17 to 2.73 | 1.76 | 0.13 | 0.986 | Sb 49% |
| 15 | 2.21 to 2.79 | 1.80 | 0.15 | 0.985 | Sb 45% |
| 16 | 2.33 to 2.88 | 1.85 | 0.18 | 0.984 | Sb 40% |
| 17 | 2.37 to 2.94 | 1.83 | 0.20 | 0.984 | Sb 42% |
| 18 | 2.46 to 3.01 | 1.83 | 0.22 | 0.983 | Cu 42% |
| 19 | 2.63 to 3.07 | 1.86 | 0.22 | 0.982 | Cu 40% |
| 20 | 2.66 to 3.18 | 1.94 | 0.22 | 0.981 | Cu 49% |
| 21 | 2.82 to 3.24 | 2.01 | 0.20 | 0.980 | Cu 51% |
| 22 | 2.97 to 3.28 | 1.96 | 0.22 | 0.979 | Cu 51% |
| 23 | 3.11 to 3.33 | 1.95 | 0.13 | 0.978 | Cu 46% |
| 24 | 3.18 to 3.39 | 1.90 | 0.10 | 0.977 | Cu 45% |
| 25 | 3.27 to 3.50 | 1.99 | 0.11 | 0.976 | Cu 51% |
| 26 | 3.31 to 3.60 | 2.00 | 0.10 | 0.975 | Cu 49% |
| 27 | 3.43 to 3.63 | 2.05 | 0.09 | 0.974 | Cu 49% |
| 28 | 3.51 to 3.69 | 2.06 | 0.09 | 0.973 | Cu 52% |
| 29 | 3.56 to 3.73 | 2.01 | 0.07 | 0.972 | Cu 56% |
| 30 | 3.64 to 3.81 | 2.01 | 0.10 | 0.971 | Cu 53% |
| 31 | 3.69 to 3.88 | 2.12 | 0.13 | 0.970 | Cu 60% |
| 32 | 3.75 to 3.96 | 2.05 | 0.11 | 0.969 | Cu 62% |
| 33 | 3.79 to 4.18 | 2.07 | 0.06 | 0.967 | Cu 58% |
| 34 | 3.91 to 4.22 | 2.12 | 0.07 | 0.966 | Cu 63% |
| 35 | 4.04 to 4.27 | 2.06 | 0.10 | 0.964 | Cu 61% |
| 36 | 4.12 to 4.39 | 1.99 | 0.13 | 0.963 | Cu 66% |
| 37 | 4.18 to 4.42 | 2.08 | 0.15 | 0.961 | Cu 63% |
| 38 | 4.24 to 4.45 | 2.00 | 0.09 | 0.961 | Cu 63% |
| 39 | 4.29 to 4.54 | 2.09 | 0.12 | 0.960 | Cu 59% |
| 40 | 4.36 to 4.59 | 2.07 | 0.14 | 0.958 | Cu 56% |
| 41 | 4.44 to 4.64 | 2.09 | 0.16 | 0.957 | Cu 62% |
| 42 | 4.55 to 4.80 | 2.04 | 0.21 | 0.955 | Cu 53% |
| 43 | 4.71 to 4.86 | 2.11 | 0.22 | 0.953 | Cu 51% |
| 44 | 4.79 to 4.90 | 2.06 | 0.32 | 0.951 | Cu 49% |
| 45 | 4.84 to 4.97 | 2.11 | 0.15 | 0.950 | Cu 54% |
| 46 | 4.93 to 5.04 | 1.85 | 0.16 | 0.949 | Cu 48% |
| 47 | 4.96 to 5.10 | 1.90 | 0.24 | 0.947 | Cu 51% |
| 48 | 5.06 to 5.23 | 1.97 | 0.18 | 0.945 | Cu 54% |
| 49 | 5.15 to 5.34 | 1.83 | 0.20 | 0.943 | Cu 50% |
| 50 | 5.20 to 5.67 | 2.07 | 0.16 | 0.941 | Cu 60% |
| 51 | 5.38 to 5.72 | 2.14 | 0.17 | 0.938 | Cu 64% |
| 52 | 5.46 to 5.75 | 1.99 | 0.07 | 0.935 | Cu 66% |
| 53 | 5.60 to 5.79 | 2.00 | 0.08 | 0.934 | Cu 67% |
| 54 | 5.77 to 6.07 | 1.93 | 0.13 | 0.929 | Cu 67% |
| 55 | 5.87 to 6.15 | 2.08 | 0.08 | 0.926 | Cu 58% |
| 56 | 6.08 to 6.25 | 1.86 | 0.10 | 0.922 | Cu 58% |
| 57 | 6.17 to 6.43 | 1.86 | 0.09 | 0.920 | Cu 55% |
| 58 | 6.33 to 6.57 | 1.78 | 0.06 | 0.915 | Cu 54% |
| 59 | 6.63 to 6.84 | 1.67 | 0.09 | 0.908 | Si 66% |
| 60 | 6.81 to 7.04 | 1.77 | 0.16 | 0.903 | Si 51% |
| 61 | 7.00 to 7.20 | 1.57 | 0.11 | 0.900 | Ga 47% |
| 62 | 7.36 to 7.97 | 1.62 | 0.22 | 0.884 | Si 74% |
| 63 | 7.61 to 8.16 | 1.54 | 0.11 | 0.874 | Si 79% |
| 64 | 8.66 to 9.05 | 1.32 | 0.25 | 0.849 | Si 87% |
| 65 | 8.71 to 9.25 | 1.45 | 0.29 | 0.847 | Si 89% |
| 66 | 9.08 to 9.41 | 1.66 | 0.20 | 0.836 | Si 92% |
| 67 | 9.45 to 9.98 | 1.77 | 0.16 | 0.816 | Si 85% |
| 68 | 9.90 to 10.14 | 1.72 | 0.10 | 0.811 | Si 89% |
| 69 | 9.94 to 10.40 | 1.86 | 0.10 | 0.803 | Si 90% |
| 70 | 10.45 to 10.54 | 1.64 | 0.01 | 0.794 | Si 82% |
| 71 | 11.35 to 11.73 | 1.54 | 0.04 | 0.756 | Si 99% |
| 72 | 11.70 to 12.00 | 1.62 | 0.02 | 0.748 | Si 98% |

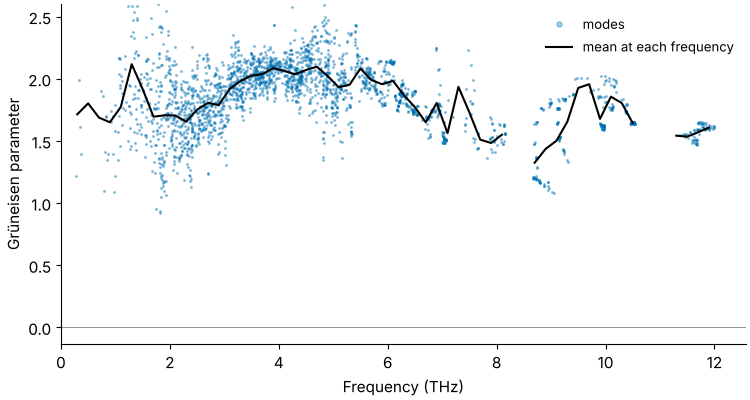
The volume Grüneisen parameters of 2,500 modes of F1 picked at random from the mesh, of which 12 lie outside the plot. A positive one softens as the crystal swells. Modes with a negative one hold 0.0% of the heat capacity at 300 K.

### Expansion to first order

Warming at a fixed cell builds up a thermal pressure, positive in compression, whose slope with temperature is Σ c·γᵢ/V over the modes, where c is a mode's heat capacity. Letting the cell yield turns that into α = S·Σ c·γ/V. At 300 K, Cv = 2.8254 k per atom and V = 18.032 Å³ per atom, so Cv/V = 2.1633 MPa/K.

| Direction | γ, weighted by heat capacity | Thermal pressure's slope (MPa/K) | α (10⁻⁶/K) |
| --- | --- | --- | --- |
| xx | 1.603 | 3.469 | 6.95 |
| yy | 2.063 | 4.463 | 17.57 |
| zz | 1.949 | 4.216 | 19.27 |
| yz | 0.000 | 0.000 | 0.00 |
| xz | 0.093 | 0.202 | 7.09 |
| xy | 0.000 | 0.000 | 0.00 |

The first three add up to a volume coefficient of 43.8×10⁻⁶/K, and the shears are engineering strains. The tensor's principal values are 6.0, 17.6, 20.2×10⁻⁶/K. Zero-point motion alone swells the static cell by 0.52% in volume. The heat capacity at constant pressure adds T·V·α·C·α, which is 0.0726 k per atom at 300 K.

| T (K) | γ = αBV/Cv | α along a (10⁻⁶/K) | along b | along c | α volume | Volume over the static one (%) | Cp (J/(K mol of atoms)) |
| --- | --- | --- | --- | --- | --- | --- | --- |
| 30 | 1.825 | −0.72 | 3.17 | 3.66 | 6.39 | 0.527 | 3.502 |
| 40 | 1.852 | −0.20 | 5.07 | 5.88 | 11.14 | 0.536 | 6.025 |
| 50 | 1.870 | 0.59 | 6.80 | 7.93 | 15.78 | 0.550 | 8.454 |
| 75 | 1.886 | 2.50 | 10.17 | 11.80 | 25.03 | 0.601 | 13.330 |
| 100 | 1.885 | 3.86 | 12.48 | 14.18 | 31.13 | 0.672 | 16.624 |
| 125 | 1.881 | 4.78 | 14.04 | 15.66 | 35.13 | 0.755 | 18.850 |
| 150 | 1.877 | 5.42 | 15.13 | 16.62 | 37.82 | 0.847 | 20.392 |
| 200 | 1.871 | 6.23 | 16.44 | 17.71 | 41.04 | 1.045 | 22.305 |
| 250 | 1.867 | 6.67 | 17.15 | 18.28 | 42.77 | 1.255 | 23.399 |
| 300 | 1.865 | 6.94 | 17.57 | 18.60 | 43.79 | 1.471 | 24.095 |
| 350 | 1.864 | 7.12 | 17.83 | 18.80 | 44.43 | 1.692 | 24.579 |
| 400 | 1.863 | 7.24 | 18.01 | 18.94 | 44.86 | 1.915 | 24.943 |
| 450 | 1.862 | 7.32 | 18.14 | 19.03 | 45.16 | 2.140 | 25.231 |
| 500 | 1.861 | 7.38 | 18.23 | 19.10 | 45.38 | 2.367 | 25.473 |
| 600 | 1.861 | 7.46 | 18.35 | 19.19 | 45.67 | 2.822 | 25.869 |
| 700 | 1.860 | 7.51 | 18.42 | 19.24 | 45.85 | 3.280 | 26.199 |
| 800 | 1.860 | 7.54 | 18.47 | 19.28 | 45.97 | 3.739 | 26.494 |
| 900 | 1.860 | 7.57 | 18.50 | 19.30 | 46.05 | 4.199 | 26.767 |
| 1000 | 1.860 | 7.58 | 18.52 | 19.32 | 46.10 | 4.660 | 27.027 |

Under 30 K the mesh is too coarse for the few modes that count.

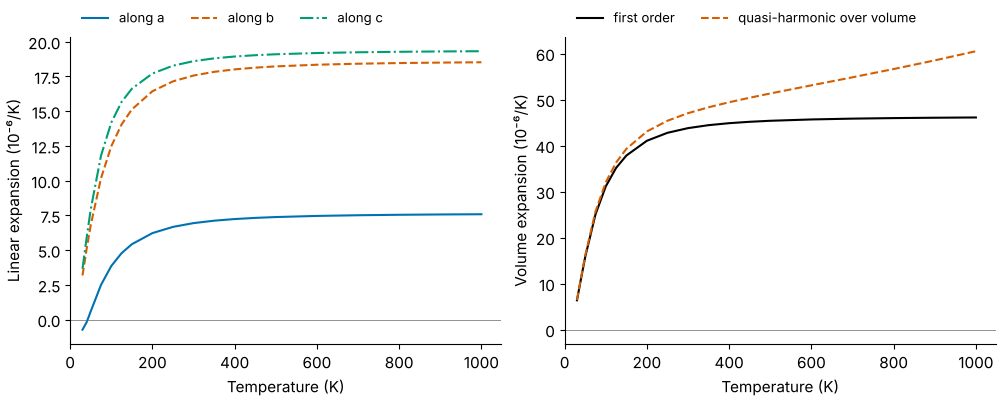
The coefficients of thermal expansion of F1, along the conventional cell's axes to first order (left) and of its volume (right). The quasi-harmonic curve ends where its least free energy leaves the volumes in the fit, or at 1,000 K.

### The quasi-harmonic approximation over volume

At each of these volumes the cell's shape and the atoms were relaxed in the static potential, and the phonons were calculated again. Energies are in meV per atom, the static one being measured from the static minimum.

| Change (%) | Volume (Å³/atom) | Static energy | Static pressure (GPa) | Lowest mode (THz) | Mean (THz) | Phonons' free energy at 0 K | 300 K | 600 K | 900 K | In the fit |
| --- | --- | --- | --- | --- | --- | --- | --- | --- | --- | --- |
| −3.5 | 17.401 | 6.83 | 3.587 | 0.27 | 5.104 | 31.67 | −23.76 | −159.11 | −334.14 | no |
| −2.0 | 17.671 | 2.16 | 1.962 | 0.27 | 4.976 | 30.87 | −25.74 | −162.86 | −339.72 | yes |
| −1.0 | 17.852 | 0.53 | 0.951 | 0.26 | 4.882 | 30.29 | −27.40 | −166.04 | −344.44 | yes |
| 0.0 | 18.032 | 0.00 | 0.000 | 0.26 | 4.794 | 29.74 | −28.92 | −168.96 | −348.79 | yes |
| 1.0 | 18.212 | 0.51 | −0.892 | 0.26 | 4.707 | 29.20 | −30.47 | −171.93 | −353.22 | yes |
| 2.0 | 18.393 | 1.99 | −1.733 | 0.25 | 4.624 | 28.69 | −31.93 | −174.74 | −357.39 | yes |
| 3.5 | 18.663 | 5.92 | −2.902 | 0.24 | 4.503 | 27.94 | −34.12 | −178.95 | −363.66 | yes |
| 5.0 | 18.934 | 11.73 | −3.966 | 0.23 | 4.384 | 27.20 | −36.36 | −183.28 | −370.11 | yes |
| 7.0 | 19.294 | 22.11 | −5.230 | 0.23 | 4.229 | 26.24 | −39.42 | −189.20 | −378.94 | yes |
| 9.5 | 19.745 | 38.79 | −6.582 | 0.22 | 4.049 | 25.12 | −43.14 | −196.42 | −389.71 | yes |

Modes that are imaginary or under 0.1 THz are left out of the sums, and take their entropy with them. So the fit uses the longest run of volumes round the static one in which a real lowest mode keeps a third of its frequency, the share that is left out changes by under 0.05%, the cell relaxed, and the results lie on smooth curves.

The static energy is fitted by a third-order Birch–Murnaghan curve, which gives the calculated pressures within 0.02 GPa, and the phonons' free energy by a parabola, which misses it at 300 K by at most 0.087 meV per atom. Their sum F is least at the equilibrium volume. There B = V·∂²F/∂V², α = (∂s/∂V)/B with s the entropy, and Cp = Cv + T·V·B·α².

| T (K) | Volume (Å³/atom) | B (GPa) | α volume (10⁻⁶/K) | The same to first order | Cp (J/(K mol of atoms)) |
| --- | --- | --- | --- | --- | --- |
| 0 | 18.1266 | 90.9 | 0.0 | 0.0 | 0.000 |
| 50 | 18.1313 | 90.7 | 16.1 | 15.8 | 8.571 |
| 75 | 18.1412 | 90.3 | 25.7 | 25.0 | 13.462 |
| 100 | 18.1541 | 89.8 | 32.0 | 31.1 | 16.752 |
| 125 | 18.1697 | 89.4 | 36.3 | 35.1 | 18.969 |
| 150 | 18.1873 | 88.8 | 39.3 | 37.8 | 20.503 |
| 200 | 18.2246 | 87.8 | 43.1 | 41.0 | 22.403 |
| 250 | 18.2651 | 86.7 | 45.4 | 42.8 | 23.491 |
| 300 | 18.3076 | 85.6 | 47.0 | 43.8 | 24.188 |
| 350 | 18.3511 | 84.5 | 48.3 | 44.4 | 24.680 |
| 400 | 18.3962 | 83.4 | 49.4 | 44.9 | 25.057 |
| 450 | 18.4418 | 82.3 | 50.4 | 45.2 | 25.364 |
| 500 | 18.4890 | 81.2 | 51.3 | 45.4 | 25.630 |
| 600 | 18.5860 | 78.9 | 53.1 | 45.7 | 26.090 |
| 700 | 18.6865 | 76.6 | 54.8 | 45.8 | 26.507 |
| 800 | 18.7907 | 74.3 | 56.6 | 46.0 | 26.912 |
| 900 | 18.8991 | 72.0 | 58.5 | 46.0 | 27.321 |
| 1000 | 19.0121 | 69.7 | 60.5 | 46.1 | 27.746 |

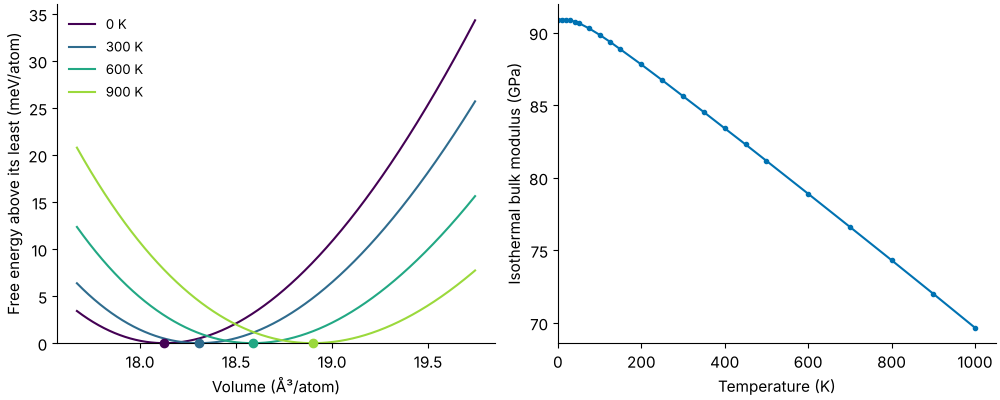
The fitted quasi-harmonic free energy of F1 against volume, each curve measured from its own lowest value, with a dot on each minimum that lies inside the range (left). The bulk modulus is the curvature at the minimum (right).

### Error bars

The first-order calculation was repeated with a supercell of 1008 atoms, a mesh of 12×8×2 and strains of ±1.0%. Its lowest mode is 0.42 THz. At 300 K the two runs give the following.

| Run | α along a (10⁻⁶/K) | along b | along c | α volume | γ = αBV/Cv | Static B (GPa) | Cp (J/(K mol of atoms)) | Entropy (J/(K mol of atoms)) |
| --- | --- | --- | --- | --- | --- | --- | --- | --- |
| Main | 6.94 | 17.57 | 18.60 | 43.79 | 1.87 | 92.14 | 24.09 | 35.77 |
| Repeated | 9.45 | 16.95 | 17.54 | 44.15 | 1.88 | 92.20 | 24.09 | 35.77 |

The fit over volume was repeated without an outer volume.

| Fit | B (GPa) | α volume (10⁻⁶/K) |
| --- | --- | --- |
| All volumes | 85.62 | 47.03 |
| Without the smallest | 85.37 | 46.53 |
| Without the largest | 85.91 | 46.91 |

| Value | Source | Arithmetic | Change |
| --- | --- | --- | --- |
| Volume expansion, first order (10⁻⁶/K) | supercell, mesh and strain | 44.15 − 43.79 | 0.36 |
| Volume expansion, first order (10⁻⁶/K) | the two theories | 47.03 − 43.79 | 3.24 |
| Volume expansion, quasi-harmonic over volume (10⁻⁶/K) | the two theories | 43.79 − 47.03 | −3.24 |
| Volume expansion, quasi-harmonic over volume (10⁻⁶/K) | the fit's range | 46.53 − 47.03 | −0.50 |
| Grüneisen parameter, αBV/Cv | supercell, mesh and strain | 1.88 − 1.87 | 0.01 |
| Grüneisen parameter, αBV/Cv | the two theories | 3.24 × 0.0426, which is BV/Cv in 10⁶ K | 0.14 |
| Cp (J/(K mol of atoms)) | supercell, mesh and strain | 24.09 − 24.09 | 0.00 |
| Cp (J/(K mol of atoms)) | the expansion's bar | 2 × 3.26/43.79 × 0.60, which is Cp − Cv | 0.09 |
| Vibrational entropy (J/(K mol of atoms)) | supercell, mesh and strain | 35.77 − 35.77 | 0.00 |
| Static bulk modulus (GPa) | supercell, mesh and strain | 92.20 − 92.14 | 0.06 |
| Bulk modulus, quasi-harmonic over volume (GPa) | the fit's range | 85.91 − 85.62 | 0.29 |

A value's bar is the root of the sum of the squares of its changes, and at least one in the last place that is printed.

## The polymorph's values

| At 300 K | Value | Error bar | The bar covers |
| --- | --- | --- | --- |
| Volume expansion, first order (10⁻⁶/K) | 43.8 | ±3.3 | supercell, mesh and strain; the two theories |
| Volume expansion, quasi-harmonic over volume (10⁻⁶/K) | 47.0 | ±3.3 | the two theories; the fit's range |
| Grüneisen parameter, αBV/Cv | 1.87 | ±0.14 | supercell, mesh and strain; the two theories |
| Cp (J/(K mol of atoms)) | 24.09 | ±0.09 | supercell, mesh and strain; the expansion's bar |
| Vibrational entropy (J/(K mol of atoms)) | 35.77 | ±0.01 | supercell, mesh and strain |
| Static bulk modulus (GPa) | 92.1 | ±0.1 | supercell, mesh and strain |
| Bulk modulus, quasi-harmonic over volume (GPa) | 85.6 | ±0.3 | the fit's range |
| Cp (J/(g K)) | 0.312 | ±0.001 | supercell, mesh and strain; the expansion's bar |
| Debye temperature of the hot limit, from the mean square frequency (K) | 337 | not calculated | nothing |

The linear expansion of F1 at 300 K, to first order and in 10⁻⁶/K, is:

| Run | Along a | Along b | Along c | Least principal value | Middle | Greatest |
| --- | --- | --- | --- | --- | --- | --- |
| Main | 6.9 | 17.6 | 18.6 | 6.0 | 17.6 | 20.2 |
| Repeated with other settings | 9.5 | 17.0 | 17.5 | 9.4 | 17.0 | 17.9 |

No bar covers anharmonicity beyond the quasi-harmonic level or the functional's error. Values above room temperature assume that the phase survives. The electrons' heat capacity is left out.
